# The electronic properties of each polymorph of GdHoScSnBr11

The nominal charges in GdHoScSnBr11 are Gd +3, Ho +3, Sc +3, Sn +2 and Br -1. A search with a learned interatomic potential found its low states, of which a few were chosen to stand for the rest. The states were relaxed in DFT (VASP 6.6.1, r²SCAN+rVV10, PAW, a cutoff of 600 eV, no spin-orbit coupling and no U), keeping their symmetry. They were picked by the potential's energies, as the lowest states of the close polymorphs and of some unlike ones, with samples of the orderings, so some low states are left out. The relaxations used a coarser k-mesh than the final energies and bands. Spins started parallel, so other magnetic orders weren't tried here. The 4f electrons of Ho were held in the core. A structure is given by its space group, its conventional cell in Å and degrees, and one atom of each site, with its Wyckoff position and fractional coordinates. Wave vectors and meshes refer to the primitive cell that was calculated, which isn't always the one printed. An atom's neighbours are those within 1.2 times the distance of its nearest, with each distance scaled by the two atoms' covalent radii, and any within the sum of those radii.

The states, with their space group (at a looser tolerance than in the listed structures), their energy in meV per atom above the lowest in DFT and in the learned potential, their volume in Å³/atom, and their r²SCAN+rVV10 gap in eV:
F1-1 (one ordering of polymorph F1), P-1: 0.0, 0.0, 30.86, 2.08, not fully relaxed, spin-polarised
F1-156 (an ordering of polymorph F1), P1: +2.6, +2.6, 30.85, 1.85, not fully relaxed, spin-polarised
F1-927 (an ordering of polymorph F1), P1: +5.2, +5.7, 30.59, 1.90, not fully relaxed, spin-polarised
F1-1378 (an ordering of polymorph F1), P1: +7.8, +7.5, 30.49, 1.94, not fully relaxed, spin-polarised
S354 (an ordered state), P1: +8.5, +8.3, 30.10, 1.80, not fully relaxed, spin-polarised
S347 (an ordered state), P1: +9.1, +8.1, 29.84, 1.54, not fully relaxed, spin-polarised
S417 (an ordered state of polymorph S400), P1: +11.9, +10.2, 31.45, 2.71, not fully relaxed, spin-polarised
S400 (an ordered state), P1: +12.1, +10.1, 31.35, 2.69, not fully relaxed, spin-polarised
S457 (an ordered state of polymorph S474), P1: +12.1, +10.5, 31.46, 2.74, not fully relaxed, spin-polarised
S474 (an ordered state), P1: +12.7, +10.8, 31.39, 2.68, not fully relaxed, spin-polarised
S374 (an ordered state), P1: +12.8, +9.0, 30.66, 2.29, not fully relaxed, spin-polarised
S382 (an ordered state), P1: +12.8, +9.5, 32.92, 2.61, spin-polarised
S373 (an ordered state), P1: +12.9, +9.0, 30.91, 2.30, not fully relaxed, spin-polarised
S465 (an ordered state of polymorph S474), P1: +13.4, +10.7, 31.67, 2.69, not fully relaxed, spin-polarised
S880 (an ordered state of polymorph S354), P1: +16.5, +16.9, 30.23, 1.38, not fully relaxed, spin-polarised
S789 (an ordered state), P1: +17.8, +15.7, 31.31, 2.02, not fully relaxed, spin-polarised
S978 (an ordered state), P1: +19.1, +18.4, 30.71, 2.39, not fully relaxed, spin-polarised
S1070 (an ordered state of polymorph S474), P1: +20.7, +19.2, 31.44, 2.61, not fully relaxed, spin-polarised
F1-SQS (a special quasirandom structure of polymorph F1), P1: +29.7, +31.2, 30.75, 1.72, not fully relaxed, spin-polarised

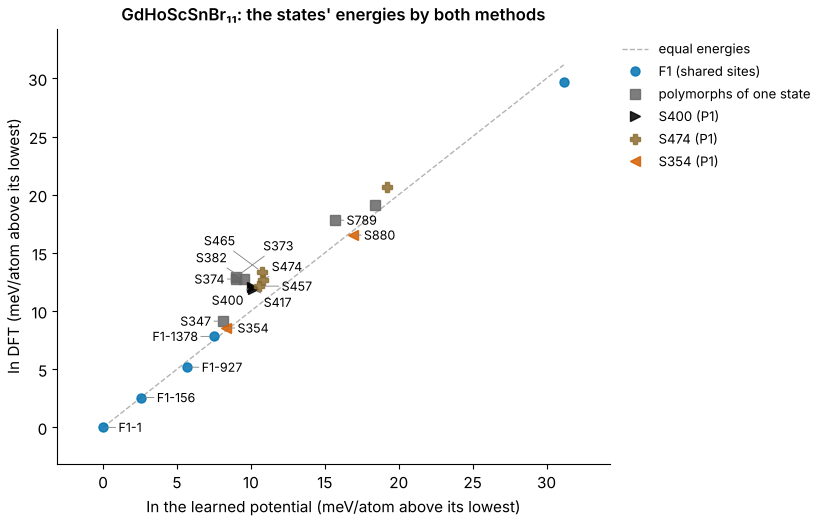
The static energies of the 19 states calculated in r²SCAN+rVV10 against the learned potential's, by polymorph. Both put F1-1 lowest. After a common shift the two differ by 1.4 meV/atom, as a root mean square.

## Each polymorph's properties

Each polymorph has its own properties, averaged over its own orderings and no others. An ordering's share is the potential's, for all the orderings that it stands for, times the Boltzmann factor of what DFT changes in the energy of its cell. Where one ordering's DFT energy is rough, its polymorph keeps the potential's shares, and DFT moves no weight. An error of 1 meV per atom in a large cell is several kT, so DFT's shares can fall on one ordering by chance, and the average under the potential's own shares follows in brackets. The spread is that over the orderings. The polymorphs' properties are for static structures, with no thermal expansion and no shift of the gap by vibrations.

Polymorph S400, which is taken as one ordered structure, from its state S417:
volume: 31.45 Å³/atom
r²SCAN+rVV10 gap: 2.711 eV
r²SCAN+rVV10 direct gap: 2.715 eV
net moment: 0.467 μB/atom
mean inverse hole mass: -0.34 per electron mass (negative, so the band's curvature isn't resolved)
mean inverse electron mass: 0.05 per electron mass

Polymorph S474 at 100 K, from its state S457 alone, its lowest in free energy:
volume: 31.46 Å³/atom
r²SCAN+rVV10 gap: 2.745 eV
r²SCAN+rVV10 direct gap: 2.758 eV
net moment: 0.467 μB/atom
mean inverse hole mass: 0.54 per electron mass
mean inverse electron mass: 0.04 per electron mass

Polymorph S474 at 200 K, from its state S457 alone, its lowest in free energy:
volume: 31.46 Å³/atom
r²SCAN+rVV10 gap: 2.745 eV
r²SCAN+rVV10 direct gap: 2.758 eV
net moment: 0.467 μB/atom
mean inverse hole mass: 0.54 per electron mass
mean inverse electron mass: 0.04 per electron mass

Polymorph S474 at 300 K, from its state S457 alone, its lowest in free energy:
volume: 31.46 Å³/atom
r²SCAN+rVV10 gap: 2.745 eV
r²SCAN+rVV10 direct gap: 2.758 eV
net moment: 0.467 μB/atom
mean inverse hole mass: 0.54 per electron mass
mean inverse electron mass: 0.04 per electron mass

Polymorph S474 at 450 K, from its state S474 alone, its lowest in free energy:
volume: 31.39 Å³/atom
r²SCAN+rVV10 gap: 2.681 eV
r²SCAN+rVV10 direct gap: 2.701 eV
net moment: 0.467 μB/atom
mean inverse hole mass: 0.41 per electron mass
mean inverse electron mass: -0.02 per electron mass (negative, so the band's curvature isn't resolved)

Polymorph S474 at 600 K, from its state S474 alone, its lowest in free energy:
volume: 31.39 Å³/atom
r²SCAN+rVV10 gap: 2.681 eV
r²SCAN+rVV10 direct gap: 2.701 eV
net moment: 0.467 μB/atom
mean inverse hole mass: 0.41 per electron mass
mean inverse electron mass: -0.02 per electron mass (negative, so the band's curvature isn't resolved)

Polymorph S474 at 750 K, from its state S1070 alone, its lowest in free energy:
volume: 31.44 Å³/atom
r²SCAN+rVV10 gap: 2.609 eV
r²SCAN+rVV10 direct gap: 2.626 eV
net moment: 0.467 μB/atom
mean inverse hole mass: 0.53 per electron mass
mean inverse electron mass: 0.32 per electron mass

Polymorph S474 at 900 K, from its state S1070 alone, its lowest in free energy:
volume: 31.44 Å³/atom
r²SCAN+rVV10 gap: 2.609 eV
r²SCAN+rVV10 direct gap: 2.626 eV
net moment: 0.467 μB/atom
mean inverse hole mass: 0.53 per electron mass
mean inverse electron mass: 0.32 per electron mass

Polymorph S474 at 1050 K, from its state S1070 alone, its lowest in free energy:
volume: 31.44 Å³/atom
r²SCAN+rVV10 gap: 2.609 eV
r²SCAN+rVV10 direct gap: 2.626 eV
net moment: 0.467 μB/atom
mean inverse hole mass: 0.53 per electron mass
mean inverse electron mass: 0.32 per electron mass

Polymorph S474 at 1200 K, from its state S1070 alone, its lowest in free energy:
volume: 31.44 Å³/atom
r²SCAN+rVV10 gap: 2.609 eV
r²SCAN+rVV10 direct gap: 2.626 eV
net moment: 0.467 μB/atom
mean inverse hole mass: 0.53 per electron mass
mean inverse electron mass: 0.32 per electron mass

Polymorph S474 at 1500 K, from its state S1070 alone, its lowest in free energy:
volume: 31.44 Å³/atom
r²SCAN+rVV10 gap: 2.609 eV
r²SCAN+rVV10 direct gap: 2.626 eV
net moment: 0.467 μB/atom
mean inverse hole mass: 0.53 per electron mass
mean inverse electron mass: 0.32 per electron mass

Polymorph S474 at 1800 K, from its state S1070 alone, its lowest in free energy:
volume: 31.44 Å³/atom
r²SCAN+rVV10 gap: 2.609 eV
r²SCAN+rVV10 direct gap: 2.626 eV
net moment: 0.467 μB/atom
mean inverse hole mass: 0.53 per electron mass
mean inverse electron mass: 0.32 per electron mass

Polymorph S374, which is taken as one ordered structure:
volume: 30.66 Å³/atom
r²SCAN+rVV10 gap: 2.285 eV
r²SCAN+rVV10 direct gap: 2.289 eV
net moment: 0.467 μB/atom
mean inverse hole mass: 0.28 per electron mass
mean inverse electron mass: 0.61 per electron mass

Polymorph S382, which is taken as one ordered structure:
volume: 32.92 Å³/atom
r²SCAN+rVV10 gap: 2.608 eV
r²SCAN+rVV10 direct gap: 2.619 eV
net moment: 0.467 μB/atom
mean inverse hole mass: 0.32 per electron mass
mean inverse electron mass: 0.01 per electron mass

Polymorph S373, which is taken as one ordered structure:
volume: 30.91 Å³/atom
r²SCAN+rVV10 gap: 2.304 eV
r²SCAN+rVV10 direct gap: 2.308 eV
net moment: 0.467 μB/atom
mean inverse hole mass: 0.27 per electron mass
mean inverse electron mass: 0.59 per electron mass

Polymorph S789, which is taken as one ordered structure:
volume: 31.31 Å³/atom
r²SCAN+rVV10 gap: 2.024 eV
r²SCAN+rVV10 direct gap: 2.065 eV
net moment: 0.467 μB/atom
mean inverse hole mass: 0.51 per electron mass
mean inverse electron mass: 0.58 per electron mass

Polymorph S978, which is taken as one ordered structure:
volume: 30.71 Å³/atom
r²SCAN+rVV10 gap: 2.386 eV
r²SCAN+rVV10 direct gap: 2.404 eV
net moment: 0.467 μB/atom
mean inverse hole mass: 0.56 per electron mass
mean inverse electron mass: 0.03 per electron mass

The average r²SCAN+rVV10 gap of polymorph F1 at 300 K, as each ordering's share times its value:
F1-156: 0.5277 × 1.851 = 0.9766
F1-1: 0.4413 × 2.080 = 0.9179
F1-927: 0.0305 × 1.899 = 0.0580
The sum is 1.9526 over shares of 0.9995, which gives 1.953 eV.

The average r²SCAN+rVV10 gap of polymorph F1 at 900 K, as each ordering's share times its value:
F1-927: 0.4252 × 1.899 = 0.8074
F1-1378: 0.3193 × 1.938 = 0.6187
F1-156: 0.2466 × 1.851 = 0.4564
F1-1: 0.0089 × 2.080 = 0.0186
The sum is 1.9011 over shares of 1.0000, which gives 1.901 eV.

The mean density of states of polymorph F1 at 300 K, per eV and atom, every 0.2 eV from -8 eV, with each ordering's valence top or Fermi level at 0:
0.00 0.00 0.00 0.00 0.00 0.00 0.00 0.15 0.26 0.22 0.03 0.00 0.00 0.04 0.58 1.59 0.15 0.03 0.36 0.46 0.63 0.96 1.40 1.47 1.40 1.24 1.08 1.18 1.29 1.60 1.64 1.38 1.30 1.64 1.35 0.79 0.17 0.06 0.26 0.16 0.13 0.01 0.00 0.00 0.00 0.00 0.00 0.00 0.00 0.14 1.02 1.56 0.71 0.75 0.12 0.05 0.26 0.55 1.05 1.07 0.92 0.87 0.88 0.73 0.58 0.33 0.34 0.50 0.42 0.36

The mean density of states of polymorph F1 at 900 K, per eV and atom, every 0.2 eV from -8 eV, with each ordering's valence top or Fermi level at 0:
0.00 0.00 0.00 0.00 0.00 0.00 0.00 0.11 0.34 0.20 0.02 0.00 0.00 0.07 0.90 1.12 0.25 0.04 0.25 0.50 0.73 0.86 1.23 1.31 1.28 1.24 1.18 1.22 1.34 1.52 1.54 1.42 1.40 1.53 1.38 1.02 0.34 0.11 0.23 0.12 0.18 0.02 0.00 0.00 0.00 0.00 0.00 0.00 0.00 0.21 1.15 1.01 0.47 0.55 0.58 0.40 0.24 0.45 0.71 0.87 0.97 1.12 0.94 0.78 0.70 0.53 0.44 0.47 0.38 0.33

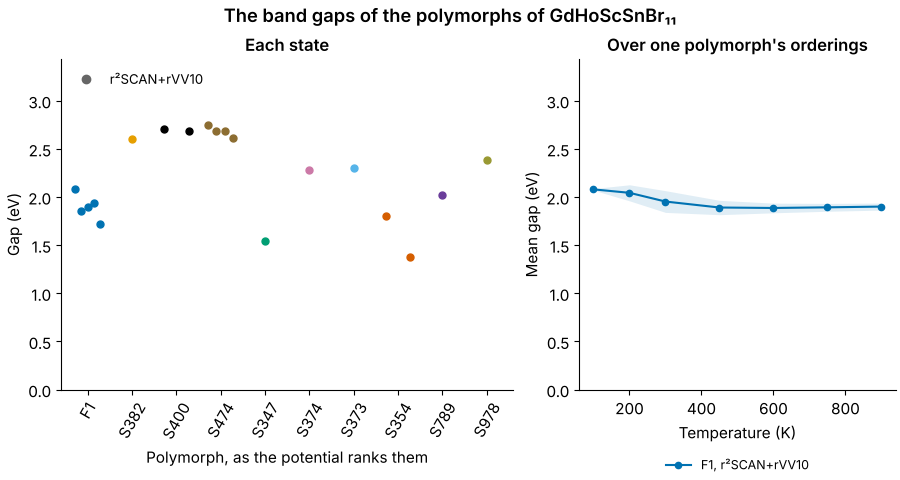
Left, the gaps of each polymorph's states that have DFT; in r²SCAN+rVV10 F1 has 1.72 to 2.08 eV, counting the cell that began quasirandom. Right, each polymorph with shared sites averaged over its own static orderings alone, with their spread shaded. In r²SCAN+rVV10 F1 has 1.95 eV at 300 K and 1.90 at 900 K.

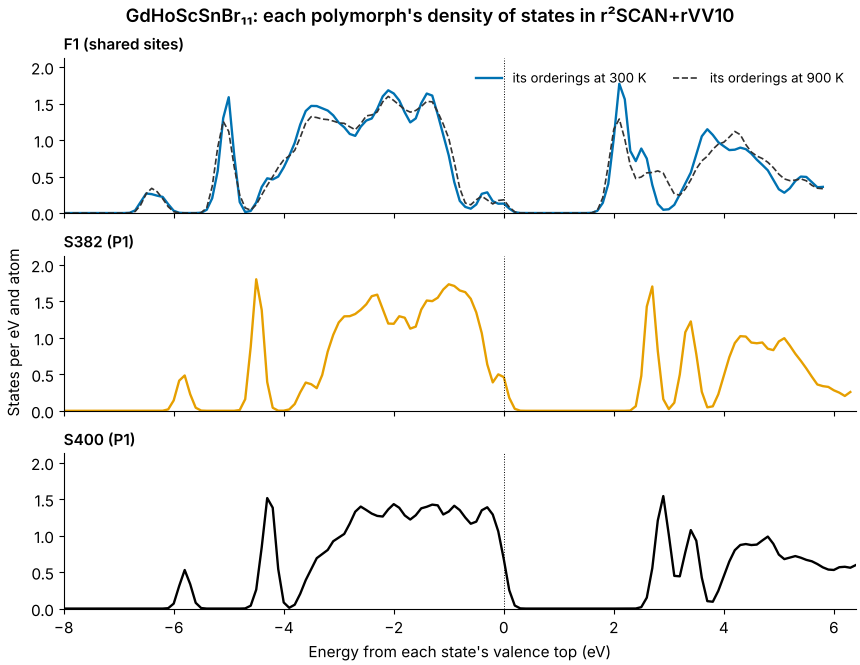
The density of states of F1, S382 and S400, the lowest 3 polymorphs in the potential at 300 K that have DFT. F1 is averaged over its own static orderings, as weighted at 300 and 900 K. Each state's valence top is put at 0, and each is smeared by 0.1 eV.
